# The orderings of Si3SnHgSe9 on framework F2

The nominal charges in Si3SnHgSe9 are Si +4, Sn +4, Hg +2 and Se -2. This lists ways in which its elements can be arranged on one framework, each relaxed, atoms and cell together. These energies come from a learned interatomic potential, not from DFT, and are for static structures at zero pressure.

Framework F2 was taken from state S9. In its cell of 56 atoms, Si and Sn share sites, which gives 1820 arrangements. With the shared sites taken as alike it has space group P1, and 2 symmetry operations map the cell on itself. Symmetry leaves 924 distinct ones, and all were relaxed.

The mean cell, in Å and degrees: a 6.650, b 11.522, c 19.482, α 82.7, β 86.1, γ 90.5
Its other atoms, in fractional coordinates:
Hg 0.932 0.705 0.755
Hg 0.129 0.929 0.870
Hg 0.434 0.205 0.755
Hg 0.630 0.428 0.870
Se 0.312 0.737 0.900
Se 0.769 0.630 0.890
Se 0.723 0.913 0.911
Se 0.427 0.598 0.566
Se 0.148 0.962 0.398
Se 0.428 0.942 0.568
Se 0.543 0.730 0.715
Se 0.087 0.507 0.743
Se 0.122 0.903 0.731
Se 0.940 0.771 0.569
Se 0.114 0.637 0.398
Se 0.634 0.810 0.404
Se 0.536 0.697 0.062
Se 0.048 0.868 0.062
Se 0.035 0.539 0.059
Se 0.820 0.685 0.234
Se 0.330 0.834 0.227
Se 0.351 0.509 0.227
Se 0.812 0.236 0.899
Se 0.272 0.130 0.890
Se 0.223 0.413 0.911
Se 0.927 0.098 0.566
Se 0.644 0.461 0.398
Se 0.929 0.442 0.568
Se 0.044 0.230 0.714
Se 0.587 0.007 0.743
Se 0.622 0.403 0.731
Se 0.439 0.271 0.569
Se 0.614 0.138 0.399
Se 0.135 0.308 0.404
Se 0.036 0.196 0.061
Se 0.550 0.368 0.062
Se 0.535 0.040 0.058
Se 0.325 0.187 0.234
Se 0.830 0.337 0.227
Se 0.850 0.006 0.229
The shared sites:
1 0.079 0.593 0.937
2 0.590 0.764 0.592
3 0.401 0.549 0.689
4 0.457 0.961 0.448
5 0.711 0.875 0.034
6 0.514 0.685 0.181
7 0.010 0.850 0.182
8 0.958 0.794 0.448
9 0.580 0.092 0.937
10 0.090 0.264 0.592
11 0.901 0.049 0.689
12 0.956 0.460 0.448
13 0.212 0.375 0.034
14 0.015 0.185 0.182
15 0.512 0.352 0.182
16 0.456 0.293 0.448

Each line gives the elements on the shared sites in that order, the space group before relaxing if it isn't P1, the number of arrangements that symmetry makes the same as this one, the relaxed volume in Å³/atom, and the energy in meV per atom above the lowest state of Si3SnHgSe9 that the search found. These are the 100 lowest of the 924, in no order.

Si Si Si Sn Si Sn Si Si Si Sn Si Si Si Si Sn Si, ×2, 26.37, +12.6
Si Si Si Si Si Sn Si Sn Si Si Si Si Si Sn Si Sn, ×1, 26.34, +6.0
Si Si Si Sn Si Si Si Sn Si Si Si Si Si Si Sn Sn, ×2, 26.32, +8.0
Si Si Si Si Si Si Si Sn Si Si Sn Si Si Sn Si Sn, ×2, 26.38, +12.8
Si Si Si Si Sn Si Si Sn Si Si Si Sn Si Si Sn Si, ×2, 26.48, +12.6
Si Si Si Si Si Si Si Sn Si Sn Si Si Si Sn Sn Si, ×2, 26.28, +12.1
Si Si Si Si Si Si Si Sn Si Si Sn Si Si Si Sn Sn, ×2, 26.30, +11.6
Si Si Si Sn Si Si Si Si Si Si Si Si Si Sn Sn Sn, ×2, 26.37, +9.0
Si Si Si Sn Sn Si Sn Si Si Si Si Si Si Si Sn Si, ×2, 26.17, +11.3
Si Si Si Si Si Si Si Sn Sn Si Si Si Si Si Sn Sn, ×2, 26.32, +10.6
Si Si Si Si Si Sn Si Sn Si Si Si Si Si Si Sn Sn, ×2, 26.33, +6.2
Si Si Si Sn Sn Si Sn Sn Si Si Si Si Si Si Si Si, ×2, 26.27, +12.4
Si Si Si Sn Si Si Si Sn Si Si Si Si Si Sn Si Sn, ×2, 26.36, +9.1
Si Si Si Sn Si Si Sn Sn Si Sn Si Si Si Si Si Si, ×2, 26.26, +11.6
Si Sn Si Si Si Sn Sn Sn Si Si Si Si Si Si Si Si, ×2, 26.29, +12.8
Si Si Si Si Si Sn Sn Sn Si Si Si Si Sn Si Si Si, ×2, 26.25, +12.5
Sn Si Si Sn Si Si Sn Si Si Si Si Si Si Si Sn Si, ×2, 26.35, +11.9
Si Sn Si Si Si Si Si Sn Si Si Si Sn Si Si Sn Si, ×2, 26.32, +11.6
Si Si Si Si Si Si Si Sn Si Si Si Sn Sn Si Sn Si, ×2, 26.48, +12.7
Si Si Si Sn Si Si Sn Si Si Sn Si Si Si Si Sn Si, ×2, 26.23, +9.8
Si Sn Si Sn Si Si Sn Si Si Si Si Si Si Si Sn Si, ×2, 26.23, +10.8
Si Si Si Sn Si Si Sn Si Si Si Si Si Sn Si Sn Si, ×2, 26.43, +11.8
Si Si Si Si Si Si Sn Sn Si Si Si Si Si Si Sn Sn, ×1, 26.24, +4.2
Si Si Si Si Sn Si Si Sn Si Si Si Si Si Sn Sn Si, ×2, 26.44, +12.7
Si Si Si Si Si Si Si Sn Si Sn Si Sn Si Si Sn Si, ×2, 26.28, +11.7
Si Si Si Si Si Sn Sn Sn Si Sn Si Si Si Si Si Si, ×2, 26.27, +12.5
Si Sn Si Sn Si Si Sn Sn Si Si Si Si Si Si Si Si, ×2, 26.26, +12.7
Si Si Si Sn Si Si Sn Sn Si Si Si Si Sn Si Si Si, ×2, 26.25, +12.6
Si Si Si Si Sn Si Si Sn Si Si Si Si Si Si Sn Sn, ×2, 26.37, +9.9
Si Si Si Sn Si Si Sn Si Si Si Sn Si Si Si Sn Si, ×2, 26.31, +12.4
Si Si Si Si Si Si Sn Sn Si Si Si Si Si Sn Sn Si, ×2, 26.33, +9.1
Si Si Si Sn Si Si Sn Si Sn Si Si Si Si Si Sn Si, ×2, 26.31, +12.0
Si Si Si Si Si Sn Si Si Si Si Si Sn Si Sn Sn Si, ×2, 26.41, +11.3
Si Si Si Sn Si Sn Sn Sn Si Si Si Si Si Si Si Si, ×2, 26.34, +9.2
Si Si Si Si Si Sn Si Sn Si Si Si Sn Si Sn Si Si, ×2, 26.46, +8.8
Si Si Si Sn Si Sn Sn Si Si Si Si Si Si Si Sn Si, ×2, 26.30, +10.1
Si Si Si Sn Si Si Si Sn Si Si Si Sn Si Si Sn Si, ×2, 26.40, +9.5
Si Si Si Si Si Sn Si Sn Si Si Si Sn Si Si Sn Si, ×2, 26.42, +8.8
Si Si Si Sn Si Si Si Sn Si Si Si Sn Si Sn Si Si, ×2, 26.46, +10.7
Si Si Si Si Sn Si Si Sn Si Si Si Si Si Sn Si Sn, ×2, 26.25, +10.5
Si Si Si Sn Si Si Si Si Si Si Si Sn Si Sn Sn Si, ×2, 26.35, +9.2
Si Sn Si Si Si Si Si Sn Si Si Si Si Si Si Sn Sn, ×2, 26.24, +9.5
Si Si Si Si Si Si Si Sn Si Si Si Si Sn Si Sn Sn, ×2, 26.23, +10.1
Si Si Si Si Si Sn Si Sn Si Si Si Si Si Sn Sn Si, ×2, 26.42, +10.6
Sn Si Si Si Si Si Si Sn Si Si Si Si Si Sn Si Sn, ×2, 26.37, +12.3
Si Si Si Sn Si Si Si Sn Si Si Si Si Si Sn Sn Si, ×2, 26.33, +9.2
Sn Si Si Si Si Si Si Sn Si Si Si Si Si Si Sn Sn, ×2, 26.31, +10.8
Si Sn Si Si Si Si Si Sn Si Si Si Si Si Sn Si Sn, ×2, 26.27, +10.5
Si Si Si Si Si Si Si Sn Si Sn Si Si Si Si Sn Sn, ×2, 26.23, +9.1
Si Si Si Si Si Si Sn Sn Si Si Si Sn Si Si Sn Si, ×2, 26.30, +6.3
Si Si Si Si Si Sn Sn Sn Si Si Si Si Si Si Sn Si, ×2, 26.33, +9.2
Si Si Si Sn Si Sn Si Si Si Si Si Sn Si Sn Si Si, ×1, 26.45, +9.1
Si Si Si Sn Si Si Sn Sn Si Si Si Si Si Sn Si Si, ×2, 26.38, +8.8
Si Si Si Sn Si Si Sn Si Si Si Si Si Si Sn Sn Si, ×2, 26.35, +10.1
Si Si Si Si Si Si Sn Sn Si Si Sn Si Si Si Sn Si, ×2, 26.30, +11.9
Si Si Si Sn Sn Si Si Si Si Si Si Si Si Si Sn Sn, ×2, 26.27, +12.1
Si Si Si Si Si Si Sn Sn Sn Si Si Si Si Si Sn Si, ×2, 26.26, +11.2
Si Si Si Si Si Si Si Sn Si Si Si Sn Si Sn Sn Si, ×2, 26.38, +9.1
Si Si Si Sn Si Sn Si Sn Si Si Si Sn Si Si Si Si, ×2, 26.48, +10.9
Si Si Si Si Sn Sn Si Sn Si Si Si Si Si Si Si Sn, ×2, 26.26, +11.1
Si Si Si Sn Si Sn Si Si Si Si Si Sn Si Si Sn Si, ×2, 26.41, +9.0
Si Si Si Si Si Sn Sn Sn Si Si Si Si Si Sn Si Si, ×2, 26.41, +10.2
Si Si Si Sn Si Si Sn Sn Si Si Si Si Si Si Sn Si, ×2, 26.27, +6.5
Si Si Si Sn Si Sn Si Si Si Si Si Si Si Sn Sn Si, ×2, 26.38, +11.2
Si Sn Si Sn Si Si Si Si Si Si Si Si Si Si Sn Sn, ×2, 26.29, +12.0
Si Si Si Sn Si Sn Si Sn Si Si Si Si Si Sn Si Si, ×2, 26.42, +8.9
Sn Si Si Si Si Sn Si Sn Si Si Si Si Si Si Si Sn, ×2, 26.36, +11.5
Si Si Si Sn Si Sn Si Sn Si Si Si Si Si Si Sn Si, ×2, 26.39, +9.0
Si Si Si Sn Si Si Sn Si Si Si Si Sn Si Si Sn Si, ×1, 26.30, +6.6
Si Sn Si Si Si Sn Si Sn Si Si Si Si Si Si Si Sn, ×2, 26.29, +10.5
Si Si Si Sn Si Si Sn Sn Si Si Si Sn Si Si Si Si, ×2, 26.38, +9.4
Si Si Si Sn Sn Si Si Si Si Si Si Sn Si Si Sn Si, ×2, 26.32, +12.6
Si Si Si Si Sn Si Sn Sn Si Si Si Si Si Sn Si Si, ×2, 26.32, +12.4
Si Sn Si Sn Si Si Si Sn Si Si Si Si Si Si Sn Si, ×2, 26.27, +12.8
Si Si Si Si Si Sn Si Sn Si Sn Si Si Si Si Sn Si, ×2, 26.31, +11.8
Si Sn Si Si Si Sn Si Sn Si Si Si Si Si Sn Si Si, ×2, 26.38, +12.6
Si Si Si Sn Si Sn Si Si Si Si Si Si Si Si Sn Sn, ×2, 26.41, +8.6
Si Si Si Si Si Sn Si Sn Si Sn Si Si Si Sn Si Si, ×2, 26.37, +12.1
Si Sn Si Si Si Sn Si Sn Si Si Si Si Si Si Sn Si, ×2, 26.35, +12.7
Si Si Si Si Si Sn Si Sn Si Si Si Si Sn Si Sn Si, ×2, 26.48, +12.9
Si Si Si Sn Si Si Si Sn Si Sn Si Si Si Si Sn Si, ×2, 26.25, +11.3
Si Si Si Si Sn Si Sn Sn Si Si Si Si Si Si Sn Si, ×2, 26.24, +10.5
Si Si Si Si Si Si Si Sn Si Si Si Si Si Sn Sn Sn, ×2, 26.29, +6.6
Si Sn Si Si Si Si Sn Sn Si Si Si Sn Si Si Si Si, ×2, 26.30, +11.4
Si Si Si Sn Si Sn Si Sn Si Si Si Si Si Si Si Sn, ×2, 26.37, +9.1
Si Si Sn Si Si Si Sn Sn Si Si Si Si Si Si Sn Si, ×2, 26.25, +12.3
Si Sn Si Sn Si Si Si Si Si Si Si Sn Si Si Sn Si, ×2, 26.33, +11.7
Si Sn Si Si Si Si Sn Sn Si Si Si Si Si Sn Si Si, ×2, 26.31, +12.3
Si Si Si Si Si Si Sn Sn Si Sn Si Si Si Si Sn Si, ×2, 26.20, +9.4
Si Si Si Si Si Si Si Sn Si Si Si Sn Si Si Sn Sn, ×2, 26.31, +8.0
Si Si Si Si Si Si Sn Sn Si Si Sn Si Si Si Si Sn, ×2, 26.31, +11.6
Si Si Si Sn Sn Si Si Sn Si Si Si Si Si Si Sn Si, ×2, 26.27, +12.1
Sn Si Si Si Si Si Sn Sn Si Si Si Si Si Si Sn Si, ×2, 26.31, +11.0
Si Si Si Si Sn Sn Si Sn Si Si Si Si Si Sn Si Si, ×2, 26.36, +12.6
Si Sn Si Si Si Si Sn Sn Si Si Si Si Si Si Sn Si, ×2, 26.22, +9.9
Si Si Si Si Si Si Sn Sn Si Si Si Si Sn Si Sn Si, ×2, 26.36, +10.6
Si Si Si Si Sn Si Sn Sn Si Si Si Sn Si Si Si Si, ×2, 26.30, +12.6
Si Si Si Si Si Si Sn Sn Si Sn Si Si Si Sn Si Si, ×2, 26.33, +12.2
Si Si Si Sn Si Si Si Si Si Sn Si Sn Si Si Sn Si, ×2, 26.32, +11.5
Si Sn Si Si Si Sn Si Si Si Si Si Sn Si Si Sn Si, ×2, 26.40, +12.9

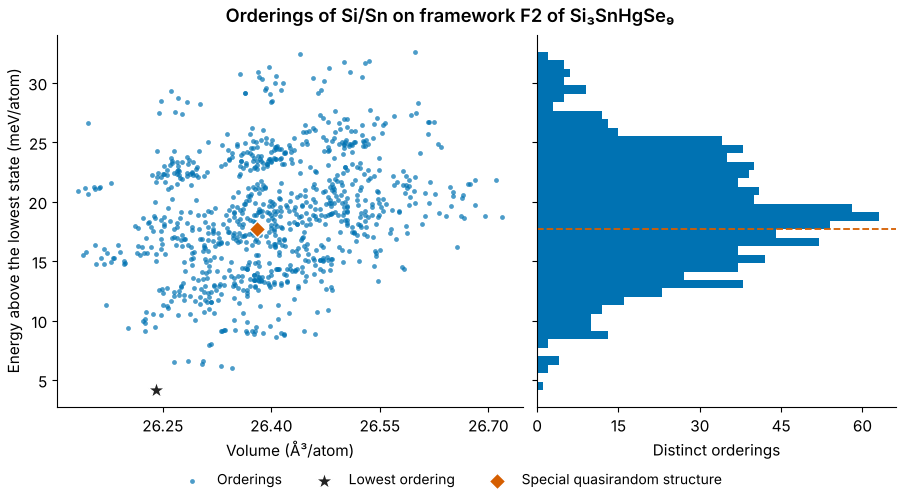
The 924 distinct orderings of Si/Sn in the 56-atom cell of framework F2 lie from +4.2 to +32.6 meV/atom once relaxed. The special quasirandom structure lies at +17.7. The mean over all arrangements is +18.9.
